# The orderings of ZrTa2In3F23 on framework F2

The nominal charges in ZrTa2In3F23 are Zr +4, Ta +5, In +3 and F -1. This lists ways in which its elements can be arranged on one framework, each relaxed, atoms and cell together. These energies come from a learned interatomic potential, not from DFT, and are for static structures at zero pressure.

Framework F2 was taken from state S2. In its cell of 58 atoms, Zr and In share sites, which gives 28 arrangements. With the shared sites taken as alike it has space group P1, and 1 symmetry operations map the cell on itself. Symmetry leaves 28 distinct ones, and all were relaxed.

The mean cell, in Å and degrees: a 5.330, b 9.753, c 16.434, α 79.7, β 81.1, γ 87.1
Its other atoms, in fractional coordinates:
Ta 0.063 0.588 0.123
Ta 0.421 0.423 0.381
Ta 0.528 0.114 0.115
Ta 0.912 0.917 0.385
F 0.042 0.777 0.054
F 0.303 0.535 0.024
F 0.462 0.412 0.872
F 0.251 0.134 0.887
F 0.965 0.359 0.925
F 0.812 0.549 0.056
F 0.102 0.405 0.170
F 0.352 0.648 0.152
F 0.185 0.876 0.311
F 0.927 0.731 0.455
F 0.690 0.011 0.761
F 0.981 0.654 0.613
F 0.522 0.508 0.697
F 0.021 0.383 0.638
F 0.157 0.343 0.349
F 0.838 0.639 0.208
F 0.177 0.477 0.476
F 0.448 0.244 0.731
F 0.071 0.522 0.768
F 0.901 0.242 0.784
F 0.351 0.598 0.325
F 0.686 0.499 0.432
F 0.493 0.643 0.558
F 0.845 0.087 0.027
F 0.650 0.939 0.158
F 0.855 0.905 0.911
F 0.714 0.627 0.902
F 0.364 0.844 0.901
F 0.401 0.982 0.041
F 0.542 0.154 0.219
F 0.704 0.298 0.090
F 0.660 0.383 0.295
F 0.488 0.242 0.451
F 0.629 0.964 0.470
F 0.632 0.351 0.580
F 0.131 0.083 0.665
F 0.288 0.865 0.604
F 0.180 0.110 0.148
F 0.417 0.242 0.012
F 0.679 0.849 0.333
F 0.044 0.783 0.758
F 0.624 0.077 0.604
F 0.530 0.744 0.741
F 0.892 0.099 0.334
F 0.137 0.973 0.458
F 0.037 0.199 0.529
The shared sites:
1 0.628 0.432 0.974
2 0.824 0.531 0.547
3 0.204 0.332 0.810
4 0.804 0.201 0.668
5 0.127 0.967 0.969
6 0.325 0.065 0.545
7 0.704 0.818 0.823
8 0.279 0.671 0.675

Each line gives the elements on the shared sites in that order, the space group before relaxing if it isn't P1, the number of arrangements that symmetry makes the same as this one, the relaxed volume in Å³/atom, and the energy in meV per atom above the lowest state of ZrTa2In3F23 that the search found. 

In In In Zr Zr In In In, ×1, 14.21, +19.7
In Zr In Zr In In In In, ×1, 14.32, +4.0
In In In In Zr In Zr In, ×1, 14.11, +42.3
In Zr In In In Zr In In, ×1, 14.24, +11.7
Zr In In In In In In Zr, ×1, 14.34, +26.0
In In In In Zr Zr In In, ×1, 14.20, +27.8
In Zr In In In In Zr In, ×1, 14.39, +14.6
In In Zr In In In In Zr, ×1, 14.26, +12.0
In In Zr In In Zr In In, ×1, 14.23, +10.1
In In In In Zr In In Zr, ×1, 14.22, +29.7
Zr In In In In Zr In In, ×1, 14.30, +24.7
In In Zr In In In Zr In, ×1, 14.10, +17.1
In Zr In In In In In Zr, ×1, 14.43, +13.2
Zr In In In In In Zr In, ×1, 14.09, +36.3
Zr In In Zr In In In In, ×1, 14.33, +16.5
In In Zr Zr In In In In, ×1, 14.24, +3.5
Zr In Zr In In In In In, ×1, 14.53, +24.5
In In In In In Zr Zr In, ×1, 14.22, +18.8
In Zr In In Zr In In In, ×1, 14.30, +30.8
In In In Zr In In Zr In, ×1, 14.04, +9.7
In In In Zr In Zr In In, ×1, 14.39, +11.3
In In In Zr In In In Zr, ×1, 14.34, +1.0
Zr Zr In In In In In In, ×1, 14.42, +28.0
In In In In In In Zr Zr, ×1, 14.33, +18.9
In Zr Zr In In In In In, ×1, 14.37, +17.9
In In Zr In Zr In In In, ×1, 14.33, +26.3
In In In In In Zr In Zr, ×1, 14.29, +11.4
Zr In In In Zr In In In, ×1, 14.40, +51.7

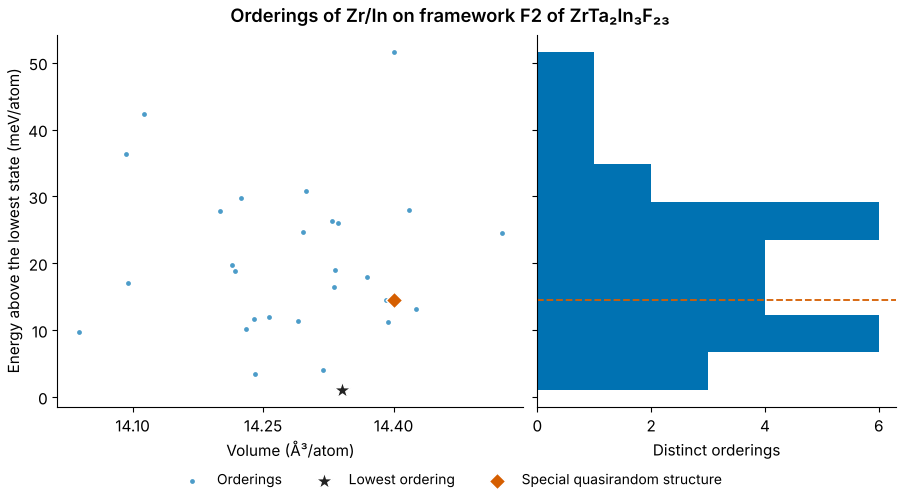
The 28 distinct orderings of Zr/In in the 58-atom cell of framework F2 lie from +1.0 to +51.7 meV/atom once relaxed. The special quasirandom structure lies at +14.5. The mean over all arrangements is +20.0.
